# Bound pairs of defects: Al3Co2Cu9B2P2Cl36, polymorph F2

The nominal charges in Al3Co2Cu9B2P2Cl36 are Al +3, Co +3, Cu +1, B +3, P +3 and Cl -1.

Defects of opposite charge attract, and two antisites that undo each other can sit side by side. So the cheapest neutral exchanges or pairs of vacancies were put in one cell and relaxed, the first on its chosen site and the second on the nearest site of its kind. A vacancy near its own interstitial wasn't tried. Such a pair may heal, but where it doesn't it can be much cheaper than the two apart. Such a cell is neutral, but its dipole still meets its images. That is taken away as for two point charges, of the size that the two have when apart, in the static permittivity, and half of it joins the error bar, taken at their nominal charges if those are larger.

The supercell of 108 atoms, the settings of VASP's r²SCAN+rVV10+U, the formation energy and the crystal's chemical potentials are those of the native point defects. There the perfect cell's energy was −869.9112 eV, and the band edges gave E_v = 2.439 eV and a gap of 0.99 eV.

## The Al-on-B antisite with the B-on-Al antisite

The two sites are 5.02 Å apart in the perfect crystal. VASP printed this energy after each step of the relaxation, in eV, and then these last iterations.

```
   1 F= -.86303956E+03 E0= -.86303956E+03  d E =-.146498E-27  mag=    -0.0048
   1 F= -.86849399E+03 E0= -.86849399E+03  d E =-.868494E+03  mag=     6.0116
   2 F= -.86886922E+03 E0= -.86886922E+03  d E =-.868869E+03  mag=     5.9985
   3 F= -.86943939E+03 E0= -.86943939E+03  d E =-.869439E+03  mag=     5.9953
   4 F= -.86945457E+03 E0= -.86945457E+03  d E =-.869455E+03  mag=     6.0168
   5 F= -.86953226E+03 E0= -.86953226E+03  d E =-.869532E+03  mag=     6.0106
   6 F= -.86955087E+03 E0= -.86955087E+03  d E =-.869551E+03  mag=     6.0004
   7 F= -.86958312E+03 E0= -.86958312E+03  d E =-.869583E+03  mag=     5.9983
   8 F= -.86957311E+03 E0= -.86957311E+03  d E =-.869573E+03  mag=     6.0001
   9 F= -.86968213E+03 E0= -.86968213E+03  d E =-.869682E+03  mag=     6.0007
  10 F= -.86964998E+03 E0= -.86964998E+03  d E =-.869650E+03  mag=     6.0001
  11 F= -.86968329E+03 E0= -.86968329E+03  d E =-.869683E+03  mag=     6.0000
  12 F= -.86970213E+03 E0= -.86970213E+03  d E =-.869702E+03  mag=     6.0001
  13 F= -.86971206E+03 E0= -.86971206E+03  d E =-.869712E+03  mag=     6.0000
  14 F= -.86972571E+03 E0= -.86972571E+03  d E =-.869726E+03  mag=     6.0001
  15 F= -.86973225E+03 E0= -.86973225E+03  d E =-.869732E+03  mag=     6.0000
  16 F= -.86973515E+03 E0= -.86973515E+03  d E =-.869735E+03  mag=     6.0000
   1 F= -.86973687E+03 E0= -.86973687E+03  d E =-.584441E-16  mag=     6.0000
   1 F= -.86960437E+03 E0= -.86960437E+03  d E =-.146368E-17  mag=    -0.0000
   1 F= -.86864686E+03 E0= -.86864686E+03  d E =-.336124E-21  mag=     9.9949
   1 F= -.86862397E+03 E0= -.86862397E+03  d E =-.460520E-14  mag=     9.9815
   1 F= -.86865801E+03 E0= -.86865801E+03  d E =-.524315E-25  mag=    10.0000
   1 F= -.86866030E+03 E0= -.86866030E+03  d E =-.297403E-19  mag=    10.0111
   1 F= -.86974714E+03 E0= -.86974714E+03  d E =-.417610E-26  mag=     0.0000

       N       E                     dE             d eps       ncg     rms          rms(c)
DAV:   1    -0.869747092390E+03   -0.86975E+03   -0.13145E-03   912   0.126E-01    0.743E-02
DAV:   2    -0.869747124121E+03   -0.31731E-04   -0.39164E-04   912   0.654E-02    0.646E-02
DAV:   3    -0.869747143225E+03   -0.19104E-04   -0.18771E-04   912   0.399E-02
   1 F= -.86974714E+03 E0= -.86974714E+03  d E =-.417610E-26  mag=     0.0000

  free  energy   TOTEN  =      -869.74714323 eV
  energy  without entropy=     -869.74714323  energy(sigma->0) =     -869.74714323
```

With the other k-point the same atoms gave this.

```
   1 F= -.86972640E+03 E0= -.86972640E+03  d E =-.300166E-29  mag=    -0.0000
```

Among the native defects, the two relaxed states gave these values.

| State | E_defect − E_perfect (eV) | Far atoms' constant (V) | E_corr (eV) | E_f against the pure elements, at E_F = 0 (eV) |
|---|---|---|---|---|
| Al-on-B antisite at 0 | −2.217 | 0.000 | 0.000 | −2.87 |
| B-on-Al antisite at 0 | 2.301 | 0.000 | 0.000 | 2.95 |

The pair's cell lies −869.7471 − (−869.9112) = 0.164 eV from the perfect one, and its largest force ended at 0.056 eV/Å. The relaxation and the second sampling of k took 439 min of wall time on 16 CPU cores. Far apart the two are cheapest at charges 0 and 0, where they cost (−2.217) + (0.000) + (2.301) + (0.000) = 0.084 eV, counting each one's difference and its correction. Their binding energy is 0.084 − (0.164) = −0.08 ± 0.02 eV, where a positive value means that they attract. The error bar covers the k-points, the corrections and the three relaxations, and leaves out strain between images and the functional. An exchange adds and removes nothing, so the pair costs 0.16 eV under any conditions.

## The B-on-P antisite with the P-on-B antisite

The two sites are 5.19 Å apart in the perfect crystal. VASP printed this energy after each step of the relaxation, in eV, and then these last iterations.

```
   1 F= -.86265910E+03 E0= -.86265385E+03  d E =-.104937E-01  mag=     1.5172
   1 F= -.86561695E+03 E0= -.86561336E+03  d E =-.865617E+03  mag=     1.6584
   2 F= -.86704424E+03 E0= -.86704424E+03  d E =-.867044E+03  mag=     0.0000
   3 F= -.86772220E+03 E0= -.86772220E+03  d E =-.867722E+03  mag=    -0.0000
   4 F= -.86825231E+03 E0= -.86825231E+03  d E =-.868252E+03  mag=    -0.0000
   5 F= -.86836650E+03 E0= -.86836650E+03  d E =-.868367E+03  mag=    -0.0000
   6 F= -.86856462E+03 E0= -.86856462E+03  d E =-.868565E+03  mag=    -0.0000
   7 F= -.86868754E+03 E0= -.86868754E+03  d E =-.868688E+03  mag=    -0.0000
   8 F= -.86886223E+03 E0= -.86886223E+03  d E =-.868862E+03  mag=    -0.0000
   9 F= -.86891539E+03 E0= -.86891539E+03  d E =-.868915E+03  mag=    -0.0000
  10 F= -.86895769E+03 E0= -.86895769E+03  d E =-.868958E+03  mag=    -0.0000
  11 F= -.86898328E+03 E0= -.86898328E+03  d E =-.868983E+03  mag=    -0.0000
  12 F= -.86900933E+03 E0= -.86900933E+03  d E =-.869009E+03  mag=    -0.0000
  13 F= -.86902496E+03 E0= -.86902496E+03  d E =-.869025E+03  mag=    -0.0000
  14 F= -.86903516E+03 E0= -.86903516E+03  d E =-.869035E+03  mag=    -0.0000
  15 F= -.86904121E+03 E0= -.86904121E+03  d E =-.869041E+03  mag=    -0.0000
  16 F= -.86904642E+03 E0= -.86904642E+03  d E =-.869046E+03  mag=     0.0000
  17 F= -.86905065E+03 E0= -.86905065E+03  d E =-.869051E+03  mag=     0.0000
  18 F= -.86904938E+03 E0= -.86904938E+03  d E =-.869049E+03  mag=     0.0000
  19 F= -.86902917E+03 E0= -.86902917E+03  d E =-.869029E+03  mag=    -0.0000
  20 F= -.86907892E+03 E0= -.86907892E+03  d E =-.869079E+03  mag=     0.0000
  21 F= -.86903037E+03 E0= -.86903037E+03  d E =-.869030E+03  mag=    -0.0000
  22 F= -.86910020E+03 E0= -.86910020E+03  d E =-.869100E+03  mag=    -0.0000
  23 F= -.86910142E+03 E0= -.86910142E+03  d E =-.869101E+03  mag=    -0.0000
  24 F= -.86909185E+03 E0= -.86909185E+03  d E =-.869092E+03  mag=    -0.0000
  25 F= -.86908211E+03 E0= -.86908211E+03  d E =-.869082E+03  mag=     0.0000
  26 F= -.86910796E+03 E0= -.86910796E+03  d E =-.869108E+03  mag=     0.0000
  27 F= -.86896054E+03 E0= -.86896054E+03  d E =-.868961E+03  mag=     0.0000
  28 F= -.86913461E+03 E0= -.86913461E+03  d E =-.869135E+03  mag=    -0.0000
  29 F= -.86914120E+03 E0= -.86914120E+03  d E =-.869141E+03  mag=    -0.0000
  30 F= -.86911791E+03 E0= -.86911791E+03  d E =-.869118E+03  mag=    -0.0000
   1 F= -.86912060E+03 E0= -.86912060E+03  d E =-.175425E-26  mag=    -0.0000
   1 F= -.86914254E+03 E0= -.86914254E+03  d E =-.130948E-25  mag=    -0.0000

       N       E                     dE             d eps       ncg     rms          rms(c)
DAV:   1    -0.869142495645E+03   -0.86914E+03   -0.94112E-04   920   0.115E-01    0.466E-02
DAV:   2    -0.869142520994E+03   -0.25349E-04   -0.30136E-04   864   0.613E-02    0.412E-02
DAV:   3    -0.869142536362E+03   -0.15368E-04   -0.14845E-04   864   0.364E-02
   1 F= -.86914254E+03 E0= -.86914254E+03  d E =-.130948E-25  mag=    -0.0000

  free  energy   TOTEN  =      -869.14253636 eV
  energy  without entropy=     -869.14253636  energy(sigma->0) =     -869.14253636
```

With the other k-point the same atoms gave this.

```
   1 F= -.86913303E+03 E0= -.86913303E+03  d E =-.343962E-22  mag=    -0.0000
```

Among the native defects, the two relaxed states gave these values.

| State | E_defect − E_perfect (eV) | Far atoms' constant (V) | E_corr (eV) | E_f against the pure elements, at E_F = 0 (eV) |
|---|---|---|---|---|
| B-on-P antisite at 0 | 0.650 | 0.000 | 0.000 | −0.92 |
| P-on-B antisite at 0 | −0.054 | 0.000 | 0.000 | 1.52 |

The pair's cell lies −869.1425 − (−869.9112) = 0.769 eV from the perfect one, and its largest force ended at 0.122 eV/Å. The relaxation and the second sampling of k took 410 min of wall time on 16 CPU cores. Far apart the two are cheapest at charges 0 and 0, where they cost (0.650) + (0.000) + (−0.054) + (0.000) = 0.597 eV, counting each one's difference and its correction. Their binding energy is 0.597 − (0.769) = −0.17 ± 0.03 eV, where a positive value means that they attract. The error bar covers the k-points, the corrections and the three relaxations, and leaves out strain between images and the functional. An exchange adds and removes nothing, so the pair costs 0.77 eV under any conditions.

## The Al-on-Cu antisite with the Cu-on-Al antisite

The two sites are 3.85 Å apart in the perfect crystal. VASP printed this energy after each step of the relaxation, in eV, and then these last iterations.

```
   1 F= -.86602543E+03 E0= -.86602543E+03  d E =-.117765E-14  mag=    -0.0002
   1 F= -.86670071E+03 E0= -.86670071E+03  d E =-.225517E-17  mag=     0.0015
   1 F= -.86712025E+03 E0= -.86712025E+03  d E =-.627847E-23  mag=     0.0000
   1 F= -.86746491E+03 E0= -.86746491E+03  d E =-.244473E-14  mag=    -0.0000
   1 F= -.86769068E+03 E0= -.86769067E+03  d E =-.173431E-04  mag=     6.0050
   1 F= -.86799544E+03 E0= -.86799536E+03  d E =-.159937E-03  mag=    -0.0039
   1 F= -.86842536E+03 E0= -.86842535E+03  d E =-.555318E-05  mag=    -0.0000
   1 F= -.86853066E+03 E0= -.86853066E+03  d E =-.477977E-09  mag=     0.0018
   1 F= -.86862834E+03 E0= -.86862834E+03  d E =-.521663E-08  mag=    -0.0000
   1 F= -.86867689E+03 E0= -.86867689E+03  d E =-.257015E-08  mag=    -0.0000
   1 F= -.86870847E+03 E0= -.86870847E+03  d E =-.329658E-10  mag=    -0.0000
   1 F= -.86872701E+03 E0= -.86872701E+03  d E =-.181567E-11  mag=     0.0000
   1 F= -.86873854E+03 E0= -.86873854E+03  d E =-.148580E-12  mag=     0.0000
   1 F= -.86874935E+03 E0= -.86874935E+03  d E =-.275365E-11  mag=     0.0070
   1 F= -.86874844E+03 E0= -.86874844E+03  d E =-.463431E-15  mag=     0.0000
   1 F= -.86876430E+03 E0= -.86876430E+03  d E =-.163677E-12  mag=     0.0000
   1 F= -.86876986E+03 E0= -.86876986E+03  d E =-.384836E-14  mag=     0.0000
   1 F= -.86876028E+03 E0= -.86876028E+03  d E =-.139311E-15  mag=     0.0112
   1 F= -.86877715E+03 E0= -.86877715E+03  d E =-.494006E-17  mag=     0.0000
   1 F= -.86878096E+03 E0= -.86878096E+03  d E =-.107842E-12  mag=     0.0000

       N       E                     dE             d eps       ncg     rms          rms(c)
DAV:   1    -0.868780898611E+03   -0.86878E+03   -0.16114E-03   912   0.129E-01    0.409E-02
DAV:   2    -0.868780943745E+03   -0.45134E-04   -0.47801E-04   912   0.778E-02    0.440E-02
DAV:   3    -0.868780962055E+03   -0.18310E-04   -0.19802E-04   912   0.424E-02
   1 F= -.86878096E+03 E0= -.86878096E+03  d E =-.107842E-12  mag=     0.0000

  free  energy   TOTEN  =      -868.78096206 eV
  energy  without entropy=     -868.78096206  energy(sigma->0) =     -868.78096206
```

With the other k-point the same atoms gave this.

```
   1 F= -.86877976E+03 E0= -.86877976E+03  d E =-.163582E-19  mag=     0.0000
```

Among the native defects, the two relaxed states gave these values.

| State | E_defect − E_perfect (eV) | Far atoms' constant (V) | E_corr (eV) | E_f against the pure elements, at E_F = 0 (eV) |
|---|---|---|---|---|
| Al-on-Cu antisite at +2 | −3.492 | 0.059 | 0.985 | −1.49 |
| Cu-on-Al antisite at −2 | 4.957 | −0.132 | 0.841 | 4.78 |

The pair's cell lies −868.7810 − (−869.9112) = 1.130 eV from the perfect one, and its largest force ended at 0.058 eV/Å. The relaxation and the second sampling of k took 390 min of wall time on 16 CPU cores. Far apart the two are cheapest at charges +2 and −2, where they cost (−3.492) + (0.985) + (4.957) + (0.841) = 3.291 eV, counting each one's difference and its correction. Two such point charges attract by 3.148 eV among their images and by 2.926 eV alone, so +0.222 eV is added to the pair's cell. Their binding energy is 3.291 − (1.352) = 1.94 ± 0.53 eV, where a positive value means that they attract. The error bar covers the k-points, the corrections and the three relaxations, and leaves out strain between images and the functional. An exchange adds and removes nothing, so the pair costs 1.35 eV under any conditions.

At the undoped crystal's Fermi level at 600 K a lone defect can take another charge. In their lowest charges there, the two cost 2.96 eV when fixed by the rival phases, so against those the neutral pair is bound by 1.61 eV. A charged pair wasn't tried, and could bind more.

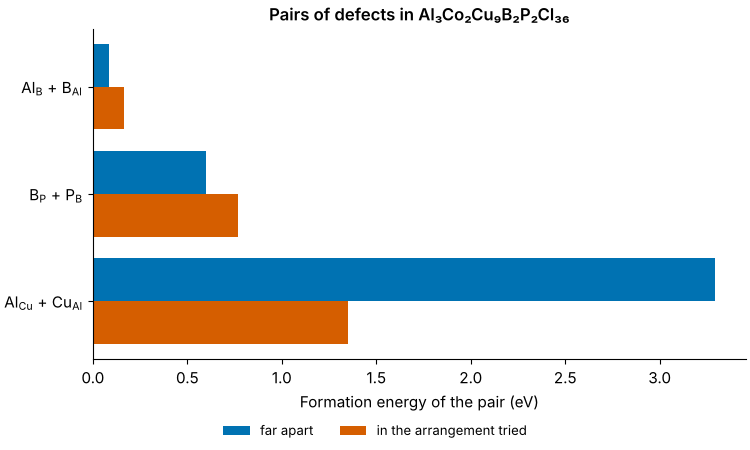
Each neutral pair's formation energy with its two defects far apart, and with the second on the nearest site of its kind to the first one's chosen site, which needn't be the closest pair in the crystal. The difference is their binding energy. A subscript is the site.

One arrangement of each pair was tried: the first defect on its chosen site, and the second on the nearest to that, which needn't be its own best. Another may bind more strongly.
